# Piezoelectricity, polarisation and second harmonics: Al2ZnW3O13, polymorph F2

The nominal charges in Al2ZnW3O13 are Al +3, Zn +2, W +6 and O -2.

The state of this polymorph that was run is F2-1.

## Strained cells

The point group 1 has no inversion centre, so a strain can polarise the crystal. The relaxed cell was strained in each of the six ways, in both senses, with the atoms held at their fractional places. Each cell gave its polarisation as a Berry phase, its stress and its forces, in r²SCAN+rVV10 in our DFT code, on a mesh of 5×4×3 k-points. Shears are engineering strains, and a positive stress is a tension. The phases are along the cell's three vectors, in cycles, and only their changes mean anything. For each cell our DFT code printed the axis, the mesh, and the electronic, ionic and total phases, and returned the stress in GPa, as xx, yy, zz, yz, xz and xy, and the forces in eV/Å:

```
strain xx +1%
b1 5×4×3 -0.77065405 134.34090294 133.57024889
b2 5×4×3 0.53569213 142.19209159 142.72778372
b3 5×4×3 0.42133098 137.18871004 137.61004102
stress 4.0229 1.2995 1.7745 0.1047 -0.4003 0.0660
O1 0.11564 -0.02660 0.00236
O2 -0.10034 0.02428 0.00184
O3 0.35369 0.01980 -0.23563
O4 -0.01208 -0.02751 -0.01641
O5 0.04188 0.06526 0.04045
O6 -0.27521 -0.02987 0.20699
O7 -0.01734 0.04645 0.13403
O8 0.19518 -0.00639 -0.05757
O9 -0.07238 -0.01174 -0.01338
O10 0.04492 -0.00070 0.03261
O11 -0.17207 0.01031 0.07841
O12 0.02069 -0.00356 -0.07172
O13 -0.09110 0.07023 0.07027
O14 -0.07281 -0.06068 0.00370
O15 0.06981 0.00630 0.04163
O16 -0.06351 -0.02029 -0.03429
O17 0.06420 0.04944 -0.00746
O18 0.16238 -0.07769 -0.11086
O19 -0.16810 -0.11539 -0.17853
O20 -0.05015 0.04789 -0.05147
O21 0.04308 -0.03971 0.03744
O22 0.07180 0.06138 0.10168
O23 0.16625 -0.00664 -0.12141
O24 -0.21013 0.00117 0.20897
O25 -0.07665 -0.06149 -0.09764
O26 -0.17385 0.05812 0.14015
Al1 -0.00360 -0.00326 0.00526
Al2 0.00243 -0.02572 0.02614
Al3 0.00935 -0.03529 0.01219
Al4 0.00720 0.02366 -0.02300
Zn1 0.00293 0.01892 -0.01974
Zn2 0.01081 -0.01721 -0.00173
W1 0.28388 -0.02705 0.02135
W2 0.02336 -0.03822 -0.26131
W3 0.04235 0.14904 -0.23421
W4 -0.06096 -0.10076 0.10596
W5 0.01788 0.18213 0.00374
W6 -0.12940 -0.09864 0.26119

strain xx -1%
b1 5×4×3 -0.77215352 134.34090294 133.56874941
b2 5×4×3 0.53464828 142.19209159 142.72673987
b3 5×4×3 0.42095048 137.18871004 137.60966052
stress -4.2419 -1.3604 -1.8812 -0.1189 0.4540 -0.0750
O1 -0.11906 0.03172 -0.00643
O2 0.10347 -0.03054 0.00229
O3 -0.37103 -0.02226 0.25719
O4 0.00905 0.03576 0.02301
O5 -0.03806 -0.07316 -0.04657
O6 0.29045 0.03429 -0.22933
O7 0.02883 -0.05079 -0.14654
O8 -0.21928 0.01105 0.06258
O9 0.07364 0.01178 0.01067
O10 -0.04830 -0.00290 -0.03914
O11 0.19424 -0.01652 -0.08461
O12 -0.03336 0.00744 0.08170
O13 0.10034 -0.07647 -0.08269
O14 0.07685 0.06462 -0.00297
O15 -0.06835 -0.01307 -0.04677
O16 0.06015 0.02712 0.04011
O17 -0.06531 -0.05262 0.00623
O18 -0.17904 0.08544 0.12808
O19 0.17336 0.12263 0.18573
O20 0.05180 -0.05267 0.05372
O21 -0.04906 0.04040 -0.03561
O22 -0.07636 -0.06338 -0.10707
O23 -0.16221 0.01052 0.12419
O24 0.21750 -0.00191 -0.22508
O25 0.06678 0.06769 0.10084
O26 0.20335 -0.06441 -0.15412
Al1 0.00564 0.00309 -0.00205
Al2 0.00053 0.02852 -0.03121
Al3 -0.01718 0.03511 -0.01467
Al4 -0.00674 -0.02363 0.02219
Zn1 -0.00954 -0.02139 0.02930
Zn2 -0.00983 0.01716 0.00407
W1 -0.31881 0.03028 -0.00860
W2 -0.01584 0.03865 0.27537
W3 -0.03044 -0.15856 0.24799
W4 0.07339 0.10137 -0.11208
W5 -0.02112 -0.18611 -0.00303
W6 0.12961 0.10573 -0.27669

strain yy +1%
b1 5×4×3 -0.76942786 134.34090294 133.57147508
b2 5×4×3 0.53416187 142.19209159 142.72625346
b3 5×4×3 0.41992581 137.18871004 137.60863585
stress 1.3048 4.0831 1.8208 -0.3780 0.3666 -0.1593
O1 0.14312 -0.30509 0.19384
O2 -0.12772 0.37094 -0.20492
O3 0.01312 -0.09432 0.01892
O4 -0.02000 -0.11063 -0.06710
O5 0.06411 0.12843 0.07288
O6 -0.00781 0.09173 -0.01349
O7 0.08043 0.14167 0.05058
O8 -0.00401 0.12271 -0.07143
O9 -0.04260 -0.05239 -0.10088
O10 0.00129 -0.05617 0.04792
O11 0.01867 -0.07088 0.02022
O12 -0.03679 -0.09876 -0.05587
O13 -0.05202 -0.01198 0.01296
O14 0.07138 -0.39331 0.18839
O15 0.07578 -0.00102 0.03771
O16 -0.08186 -0.03395 -0.03531
O17 -0.02108 0.34942 -0.18942
O18 0.06739 0.01614 -0.02683
O19 -0.08784 -0.15660 -0.12320
O20 -0.08187 0.18893 -0.20823
O21 0.03938 -0.21226 0.18167
O22 0.02479 0.09370 0.05078
O23 0.03560 0.02993 0.00489
O24 -0.03399 -0.01174 0.00043
O25 -0.02381 -0.02928 -0.14115
O26 -0.07909 0.06161 0.08940
Al1 0.00079 -0.00787 0.00002
Al2 0.02776 0.03079 -0.01329
Al3 -0.00806 0.03859 0.01561
Al4 -0.00512 -0.02887 0.02383
Zn1 -0.02462 -0.04639 0.00404
Zn2 -0.00529 0.03069 0.13453
W1 -0.06748 0.16000 -0.29282
W2 -0.09771 -0.09018 0.28374
W3 0.09517 -0.01006 0.26067
W4 -0.00672 0.21544 -0.14277
W5 0.07474 -0.18615 0.19988
W6 0.08198 -0.06283 -0.20619

strain yy -1%
b1 5×4×3 -0.77334927 134.34090294 133.56755367
b2 5×4×3 0.53616222 142.19209159 142.72825381
b3 5×4×3 0.42233129 137.18871004 137.61104133
stress -1.3548 -4.3246 -1.9315 0.4241 -0.4135 0.1657
O1 -0.15374 0.32743 -0.21548
O2 0.13805 -0.40166 0.22963
O3 -0.01007 0.09767 -0.01909
O4 0.02952 0.11611 0.07846
O5 -0.07548 -0.13213 -0.08269
O6 0.00938 -0.09381 0.00843
O7 -0.08670 -0.14980 -0.05321
O8 0.00832 -0.13483 0.07491
O9 0.04889 0.05139 0.11403
O10 -0.00919 0.05792 -0.06430
O11 -0.02461 0.07857 -0.01903
O12 0.03964 0.10636 0.05938
O13 0.05207 0.01871 -0.01090
O14 -0.08467 0.42340 -0.21065
O15 -0.08375 0.00272 -0.04173
O16 0.08944 0.03388 0.04155
O17 0.03054 -0.37434 0.20905
O18 -0.07092 -0.02175 0.02807
O19 0.09149 0.16513 0.12573
O20 0.08510 -0.19584 0.21826
O21 -0.03980 0.21882 -0.19074
O22 -0.02445 -0.09239 -0.04731
O23 -0.03545 -0.02943 -0.00698
O24 0.03946 0.01265 -0.00524
O25 0.03655 0.02445 0.14839
O26 0.07692 -0.05675 -0.09415
Al1 0.00147 0.00758 0.00341
Al2 -0.02624 -0.02534 0.01383
Al3 0.00524 -0.04439 -0.01826
Al4 0.00414 0.03240 -0.02681
Zn1 0.02247 0.04321 -0.00011
Zn2 -0.00007 -0.03761 -0.14269
W1 0.07708 -0.17214 0.31661
W2 0.09431 0.09316 -0.29848
W3 -0.10278 -0.00458 -0.27359
W4 0.01548 -0.22228 0.15428
W5 -0.08489 0.19712 -0.21756
W6 -0.08271 0.08040 0.21499

strain zz +1%
b1 5×4×3 -0.77280415 134.34090294 133.56809879
b2 5×4×3 0.53515769 142.19209159 142.72724929
b3 5×4×3 0.42229420 137.18871004 137.61100424
stress 1.7715 1.8210 4.1214 -0.0653 -0.0227 -0.0026
O1 0.08716 -0.16604 0.10483
O2 -0.05768 0.18447 -0.09832
O3 0.19262 -0.03652 -0.14598
O4 -0.05106 -0.05732 -0.02241
O5 0.08281 0.06881 -0.00752
O6 -0.16967 0.02681 0.18241
O7 0.02111 0.06657 0.16627
O8 0.00326 0.01143 0.01942
O9 -0.00363 -0.04250 -0.15264
O10 0.03800 0.03677 0.15875
O11 -0.02380 0.00887 0.11674
O12 0.03186 -0.04540 -0.14249
O13 -0.07438 0.01914 0.00592
O14 0.01936 -0.16676 0.09384
O15 0.03757 0.02099 0.00628
O16 -0.05605 -0.03857 -0.02414
O17 -0.00132 0.16356 -0.10361
O18 0.10950 -0.01670 -0.03360
O19 -0.22100 -0.16397 -0.33727
O20 -0.07487 0.17338 -0.20455
O21 0.04046 -0.17187 0.24450
O22 0.12824 0.07346 0.20349
O23 0.14039 -0.02454 -0.19293
O24 -0.19942 -0.00114 0.19795
O25 -0.00572 -0.03110 -0.21246
O26 -0.05287 0.03830 0.20629
Al1 -0.00212 -0.03506 0.01128
Al2 0.00426 -0.05978 -0.00705
Al3 -0.09647 -0.01929 0.00325
Al4 0.02968 0.03105 0.00367
Zn1 -0.02666 0.03148 -0.01537
Zn2 0.02587 0.01032 -0.11484
W1 -0.18769 0.09395 0.13366
W2 0.25610 -0.10298 -0.03434
W3 0.19023 -0.11759 0.00149
W4 0.19883 0.22955 0.13508
W5 -0.18848 -0.17653 -0.08014
W6 -0.14438 0.18473 -0.06544

strain zz -1%
b1 5×4×3 -0.76996730 134.34090294 133.57093564
b2 5×4×3 0.53517619 142.19209159 142.72726778
b3 5×4×3 0.41998817 137.18871004 137.60869821
stress -1.8839 -1.9308 -4.2588 0.0631 0.0232 -0.0013
O1 -0.09180 0.17707 -0.10784
O2 0.06068 -0.19615 0.10055
O3 -0.19830 0.03797 0.14842
O4 0.05946 0.06829 0.03313
O5 -0.09050 -0.07585 0.00294
O6 0.18273 -0.02623 -0.19518
O7 -0.02522 -0.07025 -0.16621
O8 0.00234 -0.01269 -0.04066
O9 0.00198 0.04153 0.15387
O10 -0.04231 -0.04018 -0.16848
O11 0.02689 -0.01229 -0.11571
O12 -0.02997 0.04948 0.14180
O13 0.08216 -0.01998 -0.00940
O14 -0.02293 0.17616 -0.09584
O15 -0.04518 -0.02834 -0.01426
O16 0.06266 0.04635 0.03307
O17 0.00472 -0.17268 0.10438
O18 -0.11994 0.01735 0.03747
O19 0.23787 0.17811 0.35298
O20 0.07964 -0.18687 0.21222
O21 -0.04408 0.18442 -0.25575
O22 -0.14285 -0.08238 -0.22156
O23 -0.15232 0.03129 0.21190
O24 0.21541 0.00070 -0.20966
O25 0.00753 0.03334 0.21426
O26 0.05609 -0.03845 -0.21063
Al1 0.00489 0.03601 -0.00830
Al2 -0.00880 0.06468 0.00651
Al3 0.09846 0.01870 -0.00243
Al4 -0.03428 -0.03188 -0.00527
Zn1 0.02942 -0.03497 0.01931
Zn2 -0.03530 -0.00866 0.13866
W1 0.20505 -0.09953 -0.14834
W2 -0.27813 0.10327 0.03491
W3 -0.19842 0.12971 0.00697
W4 -0.21630 -0.24875 -0.14487
W5 0.20893 0.19258 0.09668
W6 0.14974 -0.20087 0.07037

strain yz +2%
b1 5×4×3 -0.76898783 134.34090294 133.57191511
b2 5×4×3 0.53228185 142.19209159 142.72437344
b3 5×4×3 0.41872496 137.18871004 137.60743500
stress 0.1759 -0.9312 -0.2450 3.9311 0.0323 0.7744
O1 -0.21435 0.39144 -0.32915
O2 0.15300 -0.47255 0.32808
O3 0.01456 0.06605 -0.11626
O4 -0.08769 -0.10247 -0.17113
O5 0.13940 0.12765 0.14275
O6 -0.02045 -0.05171 0.10745
O7 0.06088 0.15528 0.18226
O8 0.05418 -0.19250 0.12429
O9 0.00010 -0.31746 -0.02878
O10 -0.02426 0.18766 -0.02668
O11 -0.09046 0.12457 -0.01970
O12 -0.00360 -0.09095 -0.16481
O13 -0.04603 -0.02021 0.02613
O14 -0.09494 0.45254 -0.34398
O15 0.12286 0.01057 0.12763
O16 -0.13608 -0.04718 -0.15103
O17 0.04669 -0.41007 0.37460
O18 0.05392 -0.02438 -0.00782
O19 -0.15563 -0.15514 -0.29482
O20 0.16839 -0.36231 0.30515
O21 -0.09826 0.34355 -0.34472
O22 0.07097 0.00485 0.21437
O23 0.07089 -0.04156 -0.03818
O24 -0.03845 0.02199 0.00770
O25 -0.02043 -0.30272 -0.02687
O26 0.00927 0.20043 0.01585
Al1 0.02607 0.00881 -0.05902
Al2 0.07455 -0.14685 0.02659
Al3 0.25843 0.07902 -0.00465
Al4 -0.21061 0.00224 0.00313
Zn1 -0.10932 0.10931 -0.04156
Zn2 0.11254 0.27944 -0.12156
W1 -0.05052 -0.58944 0.23882
W2 0.02712 0.46955 -0.20761
W3 -0.43216 0.54303 -0.47033
W4 0.35489 -0.46290 0.60988
W5 -0.21882 0.61176 -0.49552
W6 0.23342 -0.39931 0.62949

strain yz -2%
b1 5×4×3 -0.77380647 134.34090294 133.56709647
b2 5×4×3 0.53799887 142.19209159 142.73009046
b3 5×4×3 0.42346832 137.18871004 137.61217836
stress -0.2707 0.6736 0.0123 -3.8733 -0.0970 -0.7618
O1 0.19044 -0.34801 0.30408
O2 -0.13542 0.42130 -0.30662
O3 -0.00917 -0.05719 0.11124
O4 0.10600 0.12551 0.18917
O5 -0.16112 -0.14820 -0.15128
O6 0.01821 0.04275 -0.10889
O7 -0.07091 -0.16364 -0.18817
O8 -0.05066 0.17679 -0.11066
O9 0.00298 0.32152 0.04702
O10 0.01398 -0.19151 -0.00570
O11 0.08441 -0.12984 0.02502
O12 0.00916 0.10164 0.17630
O13 0.05211 0.02626 -0.01673
O14 0.07916 -0.40472 0.31832
O15 -0.13726 -0.01008 -0.13795
O16 0.15233 0.05239 0.16468
O17 -0.03509 0.36268 -0.34248
O18 -0.06394 0.01904 0.00225
O19 0.17047 0.16403 0.31259
O20 -0.15298 0.33446 -0.27158
O21 0.09261 -0.31248 0.30249
O22 -0.07543 -0.00320 -0.22029
O23 -0.06901 0.03838 0.03489
O24 0.04243 -0.01994 -0.01048
O25 0.02693 0.30408 0.04123
O26 -0.00819 -0.20024 -0.03336
Al1 -0.02375 -0.00525 0.06097
Al2 -0.07533 0.14792 -0.02010
Al3 -0.24919 -0.07322 0.00071
Al4 0.20165 -0.01054 -0.00639
Zn1 0.10898 -0.10796 0.04072
Zn2 -0.11744 -0.26884 0.10530
W1 0.07377 0.57428 -0.21702
W2 -0.03725 -0.46125 0.15869
W3 0.41533 -0.52324 0.44138
W4 -0.35078 0.42397 -0.59657
W5 0.21684 -0.57096 0.49211
W6 -0.23482 0.37331 -0.58488

strain xz +2%
b1 5×4×3 -0.76810725 134.34090294 133.57279569
b2 5×4×3 0.53583381 142.19209159 142.72792540
b3 5×4×3 0.42248578 137.18871004 137.61119582
stress -0.9746 0.7299 -0.1745 0.0503 3.8603 0.2250
O1 -0.01574 -0.17697 0.19171
O2 0.01061 0.14025 -0.14188
O3 -0.47116 -0.02357 0.41383
O4 0.03820 -0.17524 -0.19718
O5 0.02260 0.19406 0.18388
O6 0.36950 0.03229 -0.41197
O7 0.29887 0.02380 -0.02643
O8 -0.18502 0.09082 -0.06175
O9 -0.07808 -0.02486 -0.06268
O10 0.08042 0.02497 0.08883
O11 0.24922 -0.12335 -0.04750
O12 -0.20047 -0.04568 -0.01085
O13 0.13610 -0.12488 -0.23791
O14 -0.02143 -0.14863 0.02078
O15 0.10257 0.03889 0.07964
O16 -0.11476 -0.03849 -0.10614
O17 0.02343 0.12162 -0.03479
O18 -0.27215 0.12739 0.28430
O19 -0.35402 -0.19667 -0.46533
O20 -0.08598 0.14455 -0.14358
O21 0.03296 -0.03937 0.06017
O22 0.14494 0.09372 0.24953
O23 -0.17851 0.06782 0.35291
O24 0.41448 0.00176 -0.41257
O25 -0.26209 -0.07269 -0.00868
O26 0.36894 0.04062 -0.07801
Al1 0.00585 0.03169 -0.00267
Al2 0.16051 0.07117 0.10967
Al3 0.10300 0.04799 -0.23496
Al4 -0.05967 -0.00522 0.18192
Zn1 -0.15816 -0.08415 -0.13901
Zn2 -0.00157 0.07001 0.13562
W1 -0.18529 -0.07586 -0.60014
W2 -0.44577 0.06789 0.87861
W3 -0.38175 -0.40317 0.56846
W4 0.24945 0.40961 0.61113
W5 0.07404 -0.28203 -0.57226
W6 0.58596 0.19991 -0.41471

strain xz -2%
b1 5×4×3 -0.77467193 134.34090294 133.56623101
b2 5×4×3 0.53456708 142.19209159 142.72665867
b3 5×4×3 0.41983910 137.18871004 137.60854914
stress 0.7345 -0.8292 -0.0830 -0.0791 -3.8078 -0.2372
O1 0.01186 0.18678 -0.19455
O2 -0.00850 -0.14992 0.14291
O3 0.42411 0.02109 -0.38143
O4 -0.03756 0.18851 0.20461
O5 -0.02902 -0.21050 -0.19094
O6 -0.32583 -0.02691 0.36960
O7 -0.29519 -0.02558 0.00989
O8 0.17374 -0.08791 0.05982
O9 0.07261 0.02275 0.06096
O10 -0.08318 -0.02961 -0.09849
O11 -0.23409 0.12181 0.03397
O12 0.19520 0.04539 0.02095
O13 -0.11165 0.11065 0.21675
O14 0.02566 0.15718 -0.01678
O15 -0.11513 -0.05400 -0.09263
O16 0.12569 0.05471 0.11846
O17 -0.02796 -0.12496 0.02900
O18 0.23784 -0.11337 -0.25894
O19 0.37866 0.22103 0.50532
O20 0.08761 -0.15718 0.15178
O21 -0.03285 0.03642 -0.05650
O22 -0.15888 -0.10561 -0.27724
O23 0.16417 -0.05889 -0.32281
O24 -0.37756 -0.00695 0.36352
O25 0.26133 0.07843 0.01938
O26 -0.35439 -0.04577 0.06244
Al1 -0.00304 -0.03085 0.00542
Al2 -0.16213 -0.06858 -0.11830
Al3 -0.10185 -0.05064 0.23704
Al4 0.05424 0.00900 -0.18332
Zn1 0.16568 0.08733 0.15109
Zn2 0.00017 -0.06890 -0.12586
W1 0.18191 0.07898 0.58198
W2 0.41083 -0.07156 -0.83320
W3 0.36695 0.40000 -0.51048
W4 -0.27041 -0.41757 -0.63798
W5 -0.04632 0.27675 0.59002
W6 -0.56269 -0.19156 0.36454

strain xy +2%
b1 5×4×3 -0.77248630 134.34090294 133.56841663
b2 5×4×3 0.53472524 142.19209159 142.72681683
b3 5×4×3 0.42237974 137.18871004 137.61108978
stress 0.0804 -0.3746 -0.0350 0.7630 0.2170 2.6087
O1 -0.07846 0.23217 -0.12907
O2 0.06761 -0.23317 0.08021
O3 -0.00127 0.03438 -0.00590
O4 -0.01200 -0.11440 -0.08513
O5 0.09050 0.15074 0.09055
O6 -0.01640 -0.01805 -0.00325
O7 0.19841 0.08532 0.08297
O8 0.05080 -0.01197 0.06555
O9 0.00074 -0.18570 -0.00196
O10 -0.05229 0.09613 -0.01824
O11 -0.02747 -0.00033 -0.07752
O12 -0.16337 -0.06252 -0.05655
O13 0.06772 -0.07442 -0.04319
O14 -0.11957 0.20659 -0.15191
O15 0.01632 0.02121 0.04363
O16 -0.04553 -0.04294 -0.08002
O17 0.07518 -0.11544 0.12427
O18 -0.07150 0.14822 0.05331
O19 -0.19558 -0.10368 -0.20271
O20 0.04196 -0.14068 0.17397
O21 -0.01342 0.07495 -0.11541
O22 0.13149 -0.01748 0.11503
O23 0.04884 0.09327 0.02815
O24 -0.00687 -0.01661 0.01091
O25 -0.00382 -0.04134 -0.02794
O26 0.03938 -0.04293 -0.00062
Al1 -0.02578 0.02681 0.03417
Al2 0.06270 -0.01265 0.06566
Al3 -0.05240 -0.11283 0.17137
Al4 0.02778 0.04170 -0.11748
Zn1 -0.09621 0.01582 -0.09501
Zn2 -0.01988 0.08541 0.06987
W1 -0.00717 -0.25999 0.01974
W2 -0.11492 0.02603 -0.05559
W3 0.18330 0.31786 -0.38207
W4 0.05323 -0.10035 0.42465
W5 0.16545 0.17508 -0.32532
W6 -0.19749 -0.12421 0.32088

strain xy -2%
b1 5×4×3 -0.77028523 134.34090294 133.57061771
b2 5×4×3 0.53564118 142.19209159 142.72773277
b3 5×4×3 0.41983355 137.18871004 137.60854359
stress -0.2008 0.2759 -0.0333 -0.7722 -0.2448 -2.5754
O1 0.07132 -0.21803 0.12264
O2 -0.06310 0.22036 -0.07583
O3 0.00377 -0.02829 0.00145
O4 0.01815 0.12636 0.10059
O5 -0.10299 -0.16870 -0.10951
O6 0.01927 0.01172 0.00164
O7 -0.21720 -0.09897 -0.09046
O8 -0.05761 0.00200 -0.06152
O9 0.00494 0.19126 0.00645
O10 0.04181 -0.10324 0.00467
O11 0.03009 0.01139 0.07148
O12 0.17572 0.07052 0.06055
O13 -0.06568 0.07258 0.03949
O14 0.12077 -0.19408 0.14302
O15 -0.02640 -0.02647 -0.05289
O16 0.05612 0.04929 0.09252
O17 -0.07771 0.11053 -0.11981
O18 0.06342 -0.14767 -0.04568
O19 0.20218 0.11015 0.21724
O20 -0.04378 0.13611 -0.16601
O21 0.01520 -0.07780 0.11862
O22 -0.13223 0.01500 -0.12214
O23 -0.05422 -0.09082 -0.02873
O24 0.01189 0.01610 -0.01777
O25 0.02334 0.05377 0.03602
O26 -0.04613 0.03712 -0.00491
Al1 0.02842 -0.02610 -0.03164
Al2 -0.06234 0.01588 -0.06539
Al3 0.04905 0.12000 -0.17486
Al4 -0.02845 -0.04548 0.11494
Zn1 0.09434 -0.01413 0.09844
Zn2 0.01890 -0.08803 -0.06768
W1 -0.00552 0.26882 -0.00507
W2 0.14325 -0.03710 0.05903
W3 -0.16297 -0.32558 0.37371
W4 -0.05352 0.09876 -0.42498
W5 -0.16348 -0.18234 0.32099
W6 0.17141 0.13512 -0.31863
```

A change of one cycle is a polarisation of one electron's charge times that vector over the volume. For the strain xz the phases change by 0.00656, 0.00127, 0.00265 over 4%. Multiplying by the unstrained vectors, dividing by 432.97 Å³ and by the strain, and taking 1 e/Å² as 16.022 C/m² gives 0.052, 0.010, 0.023 C/m² along x, y and z. Here and below a 3×6 matrix has the polarisation along x, y and z as rows and the strains xx, yy, zz, yz, xz and xy as columns. With the atoms held, and averaged over the symmetry, the piezoelectric tensor e in C/m² is:

```
 0.028   0.033  -0.032   0.007   0.052  -0.015
 0.013  -0.028   0.003  -0.038   0.010  -0.004
 0.006  -0.041   0.039  -0.040   0.023   0.022
```

Real atoms don't stay put. The strain's forces on them, Λ, shift them by Φ⁻¹Λ, where Φ is the force constants, and the Born charges turn those shifts into a polarisation. The shifts, in Å for a strain of 1, are the following for one atom of each site, along x, y and z:

| Site | xx | yy | zz | yz | xz | xy |
| --- | --- | --- | --- | --- | --- | --- |
| O1 | 1.72 -0.05 0.11 | 1.06 -0.81 0.22 | 0.54 -0.41 -0.28 | -0.47 -0.83 -0.84 | -0.07 0.17 0.53 | -0.37 0.30 -0.17 |
| O2 | -1.43 0.48 0.03 | -0.61 1.21 -0.35 | -0.43 0.66 -0.35 | 0.45 0.59 0.71 | -0.02 -0.20 -0.84 | 0.31 -0.37 -0.13 |
| O3 | 1.17 -0.21 -0.08 | 0.88 -1.97 0.74 | 1.04 -0.40 0.18 | -0.08 0.20 0.00 | 0.18 -0.29 0.37 | -0.41 0.76 0.13 |
| O4 | 0.03 0.16 -0.74 | 0.18 0.62 -0.14 | 0.19 0.13 0.08 | 0.13 0.52 -0.58 | 0.29 -0.12 0.33 | 0.08 -0.13 -0.06 |
| O5 | -0.03 0.13 0.57 | -0.22 -0.47 0.06 | 0.09 0.04 -0.30 | 0.10 -0.58 0.33 | -0.17 0.17 0.02 | -0.01 0.16 -0.01 |
| O6 | -1.20 0.37 0.29 | -0.99 1.27 -0.80 | -0.73 -0.15 0.09 | -0.20 -0.07 -0.33 | 0.04 0.31 -0.34 | 0.16 -0.83 -0.32 |
| O7 | 0.54 -0.35 0.85 | 0.62 1.64 -0.07 | 0.65 0.69 0.73 | 0.16 1.69 0.45 | 1.42 -0.46 0.02 | 1.01 0.04 0.33 |
| O8 | 1.09 0.09 0.19 | -0.11 0.29 0.74 | -0.48 -0.92 0.10 | -0.19 -1.69 0.26 | -1.26 0.00 -0.39 | 0.18 0.26 0.58 |
| O9 | -1.10 -0.17 0.14 | -0.24 -0.78 -0.18 | 0.52 -0.84 -1.04 | 0.01 -1.78 0.06 | -1.39 0.12 0.05 | 0.18 -0.71 -0.31 |
| O10 | 0.34 0.13 0.11 | 0.31 -0.08 -0.20 | -0.02 0.66 0.43 | 0.10 1.15 0.01 | 1.12 -0.12 -0.13 | -0.05 0.60 0.06 |
| O11 | -0.93 0.03 0.18 | 0.20 0.59 -0.46 | 0.61 1.63 1.12 | -0.01 1.21 -0.21 | 1.28 -0.11 0.10 | -0.20 -0.33 -0.35 |
| O12 | -0.45 0.92 -0.82 | -0.50 -1.15 -0.35 | -0.39 -0.31 -0.56 | 0.10 -1.48 -0.26 | -1.05 0.24 -0.22 | -0.68 -0.25 -0.43 |
| O13 | -0.85 0.00 -0.01 | -0.66 -0.63 -0.76 | -0.81 -0.44 -0.86 | -0.04 -0.55 -0.17 | 0.01 0.06 -0.15 | -0.14 -0.39 0.14 |
| O14 | -1.89 -0.85 0.05 | -1.21 -2.34 0.87 | -1.21 -1.08 0.99 | -0.19 -0.52 -0.16 | -0.21 -0.09 -0.04 | -0.45 -0.03 -0.02 |
| O15 | 0.19 0.26 -0.66 | 0.19 -0.06 0.17 | 0.04 0.15 -0.59 | -0.20 -0.58 0.02 | -0.04 0.05 0.13 | -0.23 -0.03 0.13 |
| O16 | -0.30 -0.11 0.88 | -0.43 -0.15 -0.08 | -0.26 0.11 0.69 | 0.05 0.42 -0.21 | 0.25 -0.15 -0.24 | 0.01 -0.07 -0.22 |
| O17 | 1.89 0.81 -0.25 | 1.57 2.39 -1.09 | 1.23 0.84 -0.48 | -0.09 0.54 0.28 | -0.10 -0.08 0.38 | 0.58 0.08 0.26 |
| O18 | 0.74 0.20 -0.34 | 0.83 0.51 0.25 | 0.82 0.67 0.01 | -0.05 0.21 0.28 | -0.03 -0.46 0.21 | 0.64 0.73 -0.36 |
| O19 | -0.95 -1.92 0.14 | -0.16 -3.14 -0.70 | -0.56 -1.58 -1.50 | 0.10 -1.96 -0.80 | -0.93 0.19 -0.07 | -1.34 -0.63 -0.05 |
| O20 | -1.10 -0.36 -0.50 | 0.49 0.06 -1.51 | -0.35 -0.43 -1.13 | 0.33 -1.58 -0.85 | -0.71 0.37 -0.05 | -0.26 -0.09 0.16 |
| O21 | 0.86 0.26 0.59 | -1.11 -0.77 1.19 | -0.67 1.14 1.87 | -0.21 1.39 0.45 | 0.89 -0.26 -0.07 | 0.35 0.19 -0.17 |
| O22 | 0.93 0.74 -0.07 | 0.12 1.62 0.49 | 0.65 0.45 0.22 | 0.47 1.22 0.78 | 0.65 0.12 -0.30 | 1.40 0.35 -0.11 |
| O23 | 1.42 -0.60 0.35 | -0.10 -0.38 0.94 | -0.06 -0.60 0.46 | 0.41 -1.49 0.61 | -0.64 0.31 0.58 | -0.02 0.37 0.33 |
| O24 | -0.31 0.28 -0.07 | 0.20 1.61 -0.57 | -0.05 0.61 -0.03 | 0.45 0.71 -0.38 | 1.01 0.59 0.72 | 0.53 0.00 0.21 |
| O25 | -0.06 0.06 -0.04 | 0.73 0.15 -0.38 | 0.60 0.04 -1.46 | 0.08 0.25 0.42 | -0.30 -0.26 -0.24 | 0.14 0.26 0.03 |
| O26 | -0.78 0.40 -0.07 | -0.85 0.03 0.14 | -0.75 -0.45 1.74 | -0.19 -0.44 0.15 | 0.09 0.30 -0.14 | -0.11 -0.62 0.05 |
| Al1 | 0.04 0.00 -0.29 | -0.05 0.02 -0.11 | -0.02 0.04 -0.26 | 0.12 -0.07 -0.17 | 0.19 0.13 0.17 | 0.00 0.02 -0.06 |
| Al2 | 0.22 -0.01 0.22 | 0.06 0.32 -0.43 | 0.49 -0.01 0.07 | 0.80 -0.16 -0.09 | 0.02 0.62 0.32 | 0.26 0.29 0.28 |
| Al3 | 0.10 -0.22 0.95 | -0.01 -0.03 -0.46 | -0.71 -0.64 0.36 | 0.54 0.23 -0.28 | 0.54 0.50 -0.75 | -0.27 -0.42 0.64 |
| Al4 | -0.67 0.11 -0.80 | -0.40 -0.29 0.64 | 0.39 0.33 -0.21 | -0.46 -0.10 0.10 | -0.01 -0.43 0.49 | 0.01 -0.03 -0.42 |
| Zn1 | 0.47 -0.94 -0.86 | -0.64 -1.10 0.46 | -1.45 0.19 0.28 | -1.36 0.54 0.26 | -0.74 -1.49 -0.78 | -0.43 -0.22 -0.62 |
| Zn2 | 0.62 0.54 0.42 | 1.43 2.37 2.05 | 2.23 -0.10 -0.07 | -0.92 3.17 0.22 | -0.53 0.48 0.20 | -0.78 0.91 0.66 |
| W1 | 0.60 0.08 0.01 | -0.75 -1.01 0.48 | -1.17 -0.47 1.15 | -0.39 -1.10 0.38 | -0.47 -0.07 -0.39 | -0.35 -0.31 0.23 |
| W2 | -0.16 -0.35 -0.98 | 0.32 1.16 -0.36 | 0.72 0.28 -0.01 | 0.62 1.12 -0.53 | 0.35 0.16 1.06 | 0.37 0.15 -0.14 |
| W3 | -0.78 -0.26 -0.38 | -0.11 0.49 0.26 | -0.27 -0.40 -0.30 | -0.36 -0.61 -0.53 | -0.71 -0.20 -0.11 | 0.10 -0.04 -0.44 |
| W4 | -0.61 -0.90 -0.05 | -0.67 -0.98 -0.93 | -0.33 -0.62 -1.10 | -0.15 -1.38 -0.44 | -0.41 0.29 0.60 | -0.73 -0.26 -0.21 |
| W5 | 0.05 1.08 0.24 | 0.46 0.85 0.58 | -0.38 0.46 0.10 | 0.29 1.32 0.49 | 0.58 -0.35 -1.16 | 0.87 0.18 -0.04 |
| W6 | 0.62 0.15 0.69 | 0.16 -1.06 -0.38 | 0.29 0.74 -0.14 | 0.27 0.51 0.60 | 0.90 -0.02 0.11 | -0.36 0.10 0.39 |

They add this to e, in C/m²:

```
-0.078  -0.158  -0.188  -0.074   0.095  -0.238
-0.193   0.057  -0.015   0.513  -0.063   0.034
-0.087   0.200  -0.015  -0.017  -0.052   0.095
```

So the whole tensor is:

```
-0.050  -0.125  -0.220  -0.067   0.147  -0.252
-0.180   0.030  -0.012   0.476  -0.054   0.030
-0.081   0.159   0.024  -0.058  -0.029   0.117
```

Its largest entry has a size of 0.48 ± 0.01 C/m². Worked out again, it changes by 0.002 with every frequency raised by 0.10%, as the tests moved the first frozen mode, with its noise added in quadrature; by 0.003 with the Born charges raised by the program's estimate of their error. In quadrature those give 0.003. With the field's response in HSE06 instead it is 0.48 C/m², which the error bar leaves out.

The same shifts lower the elastic constants by ΛᵀΦ⁻¹Λ/V, from a mean of 417.5 GPa for C₁₁, C₂₂ and C₃₃ with the atoms held to 240.5. At zero field, in GPa, they are:

```
251.5   78.9  116.5  -11.3   -3.8   -9.4
 78.9  213.7  103.3  -16.2    2.9   -4.1
116.5  103.3  256.2   -8.7    3.3    1.5
-11.3  -16.2   -8.7   71.6    2.3    4.6
 -3.8    2.9    3.3    2.3   65.5    2.8
 -9.4   -4.1    1.5    4.6    2.8   78.9
```

The response to a stress is d = e C⁻¹, in pC/N:

```
 0.19  -0.43  -0.82  -0.98   2.49  -3.22
-0.80   0.86   0.22   6.78  -1.16  -0.02
-0.58   0.96  -0.06  -0.77  -0.56   1.53
```

Over all directions, the largest longitudinal coefficient, the charge on two faces for a force across them, is 3.4 ± 0.1 pC/N, along (-0.07, 0.86, 0.51). Worked out again, it changes by 0.03 with every frequency raised by 0.10%, as the tests moved the first frozen mode, with its noise added in quadrature; by 0.02 with the Born charges raised by the program's estimate of their error. In quadrature those give 0.04. With the field's response in HSE06 instead it is 3.4 pC/N, which the error bar leaves out. The strained cells' mesh, cutoff and step weren't tested, and aren't in these error bars. In Kelvin's form, which doubles the shear constants, the lowest eigenvalue of the elastic constants is 120.0 GPa.

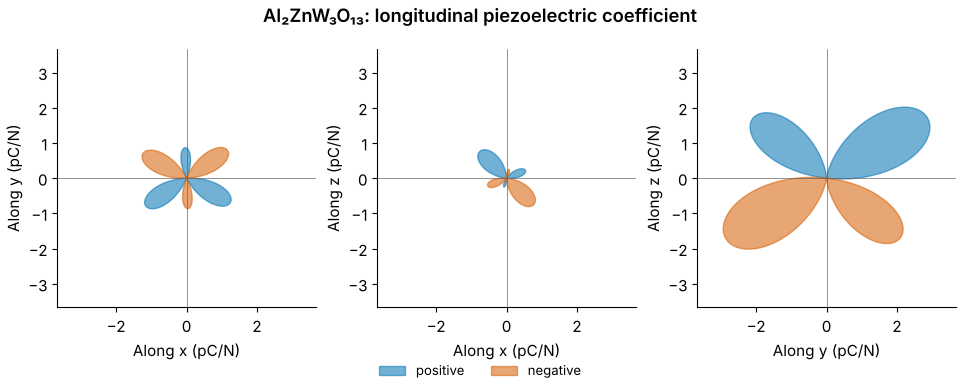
The longitudinal piezoelectric coefficient of polymorph F2 of Al2ZnW3O13 in the three Cartesian planes. The distance from the centre is its size along that direction, and the colour its sign. A plane that looks empty has almost none.

## Polarisation

The point group 1 is polar. A polarisation has a meaning only against a non-polar reference, and the nearest centrosymmetric arrangement that was found in this cell needs an atom to move by 1.36 Å, so none is given.

## Second harmonics

Third-order perturbation theory in r²SCAN gives the electrons' static second-order susceptibility, half of which is the second-harmonic tensor. In pm/V, with the harmonic's polarisation as rows and the pump's pairs xx, yy, zz, yz, xz and xy as columns, it returned the susceptibility:

```
-1.5302  -0.9977  -1.2550  -0.7708  -0.9585   0.3739
 0.3739   0.5087   0.0157   0.3562  -0.7708  -0.9977
-0.9585   0.3562  -0.2849   0.0157  -1.2550  -0.7708
```

Halved and averaged over the symmetry, that is:

```
-0.765  -0.499  -0.627  -0.385  -0.479   0.187
 0.187   0.254   0.008   0.178  -0.385  -0.499
-0.479   0.178  -0.142   0.008  -0.627  -0.385
```

The largest static second-harmonic coefficient is d₁₁ = -0.765 ± 0.004 pm/V, and the root mean square for a powder is 0.876. That error bar is the program's own estimate, and leaves out the cutoff and the relaxation's tolerance, which can matter more. These are the limits at long wavelength. The indices' dispersion, which decides whether the phases can be matched, isn't included.

The error bars are numerical, and rounded up. They leave out the functional's own error, which is usually the larger, and all effects of temperature.

These are this log's own runs. The modes and the unstrained crystal's tensors are from those of the earlier logs, whose wall times name their builds.

```
Our DFT code, r²SCAN+rVV10, the stress and forces of a strained cell: 38 atoms (P1 at rest), 5×4×3 k-points, 500 eV, 15 s (median of 12 runs) on one NVIDIA H100 GPU
```

## Limits

All values are at 0 K, for a single domain.
